# Raman spectra of a single crystal: NaCr3Cl8O, polymorph F1

The nominal charges in NaCr3Cl8O are Na +1, Cr +3, Cl -1 and O -2.

The state of this polymorph that was run is S1.

The modes are from r²SCAN+rVV10 with a Hubbard U of 3.52 eV on Cr, and the response to a field from HSE06, in our DFT code. The log of the vibrations tells of the spins and the U.

A single crystal shows a mode's Raman tensor entry by entry. With the laser polarised along i and the analyser along j, a line's area goes as the square of the entry ij, summed over a degenerate mode's partners, times (ν₀ − ν)⁴ (n + 1)/ν, as in a powder. The tensors are those calculated for the Raman spectrum, in the Cartesian axes of the relaxed cell, and are printed in its log.

The largest area is that of the mode at 294 cm⁻¹ (Ag) in the geometry xx, where the squared entry is 4.2524 Å⁴/amu. With that as 100, at 532 nm and 300 K, the areas are:

| cm⁻¹ | Symmetry | xx | yy | zz | yz | xz | xy |
| --- | --- | --- | --- | --- | --- | --- | --- |
| 38.1 | Ag | 42.5 | 1.2 | 4.5 | 1.4 | 0.0 | 0.1 |
| 51.1 | Ag | 5.8 | 0.7 | 0.0 | 0.0 | 0.0 | 0.1 |
| 99.1 | Ag | 2.8 | 0.1 | 0.6 | 2.6 | 0.2 | 0.1 |
| 102.1 | Ag | 7.1 | 0.0 | 5.6 | 0.6 | 0.1 | 0.7 |
| 106.1 | Ag | 6.1 | 4.4 | 1.2 | 6.4 | 1.2 | 0.1 |
| 110.5 | Ag | 3.2 | 4.2 | 2.9 | 0.9 | 0.1 | 0.0 |
| 117.9 | Ag | 1.3 | 0.0 | 1.1 | 1.4 | 5.3 | 0.3 |
| 119.7 | Ag | 4.9 | 15.6 | 15.8 | 0.1 | 0.0 | 1.4 |
| 124.1 | Ag | 20.8 | 1.6 | 10.6 | 0.0 | 0.1 | 1.3 |
| 128.8 | Ag | 0.5 | 10.1 | 8.6 | 0.0 | 0.3 | 0.3 |
| 137.2 | Ag | 0.5 | 1.5 | 0.0 | 1.6 | 0.5 | 0.7 |
| 145.4 | Ag | 76.0 | 0.0 | 6.7 | 0.5 | 0.3 | 2.3 |
| 164.0 | Ag | 62.4 | 23.3 | 16.2 | 1.0 | 3.3 | 4.1 |
| 167.9 | Ag | 12.1 | 9.5 | 2.9 | 1.1 | 0.2 | 0.8 |
| 171.5 | Ag | 28.4 | 1.7 | 9.7 | 1.1 | 0.1 | 0.9 |
| 188.9 | Ag | 5.3 | 0.0 | 2.6 | 1.0 | 0.1 | 0.1 |
| 189.7 | Ag | 1.5 | 1.0 | 3.0 | 0.0 | 0.0 | 0.1 |
| 205.3 | Ag | 0.9 | 10.6 | 0.1 | 0.0 | 0.0 | 6.3 |
| 207.2 | Ag | 0.2 | 0.0 | 1.1 | 43.1 | 0.1 | 0.0 |
| 225.4 | Ag | 2.7 | 56.7 | 16.0 | 0.4 | 0.0 | 0.9 |
| 228.8 | Ag | 0.8 | 6.2 | 5.4 | 0.4 | 1.5 | 0.0 |
| 235.3 | Ag | 0.0 | 1.5 | 1.3 | 7.1 | 3.7 | 0.1 |
| 241.9 | Ag | 0.2 | 0.0 | 0.0 | 0.1 | 0.3 | 10.3 |
| 243.6 | Ag | 0.1 | 1.2 | 6.8 | 0.0 | 3.2 | 0.7 |
| 255.9 | Ag | 9.5 | 9.1 | 1.1 | 1.5 | 1.8 | 7.6 |
| 264.6 | Ag | 0.2 | 16.0 | 0.0 | 0.0 | 0.0 | 0.0 |
| 267.7 | Ag | 15.2 | 4.8 | 3.9 | 4.5 | 0.1 | 0.9 |
| 272.9 | Ag | 64.2 | 0.7 | 30.1 | 0.0 | 0.0 | 7.7 |
| 286.5 | Ag | 88.0 | 20.9 | 30.3 | 0.0 | 3.4 | 3.4 |
| 293.7 | Ag | 100.0 | 43.3 | 23.7 | 0.5 | 0.2 | 0.2 |
| 295.1 | Ag | 17.0 | 16.4 | 16.1 | 3.2 | 3.0 | 0.8 |
| 299.9 | Ag | 24.8 | 4.4 | 0.1 | 0.4 | 0.0 | 0.0 |
| 317.9 | Ag | 20.8 | 2.5 | 0.0 | 3.7 | 3.5 | 0.2 |
| 333.2 | Ag | 12.1 | 8.5 | 10.3 | 1.9 | 6.2 | 0.1 |
| 338.6 | Ag | 0.1 | 3.1 | 3.7 | 0.6 | 0.2 | 16.3 |
| 350.8 | Ag | 1.5 | 3.5 | 1.6 | 0.1 | 0.4 | 10.6 |
| 367.8 | Ag | 0.4 | 0.0 | 7.7 | 0.7 | 1.0 | 0.4 |
| 611.0 | Ag | 8.8 | 20.0 | 56.7 | 0.1 | 0.0 | 8.0 |
| 664.7 | Ag | 0.1 | 0.0 | 0.1 | 18.2 | 1.7 | 0.0 |

The Raman tensors are static ones, which hold for a laser well below the crystal's electronic transitions. On its k-mesh, r²SCAN+rVV10+U gives a gap of 1.57 eV and a smallest direct gap of 1.60 eV. The HSE06 run for the field gives a gap of 2.77 eV on its own mesh. The laser's 2.33 eV lies within the range of these gaps, so the light may be absorbed, and the scattering may be resonant or nearly so.

These gaps are only a guide to where absorption starts, since semilocal functionals tend to make gaps too small, a k-mesh can miss the band edges, and excitons are left out. The modes' frequencies and symmetries don't depend on the laser, but the strengths are those of scattering far from resonance, and a spectrum measured with this laser may have different ones.

A band gap doesn't give the energies of any transitions within the d shell of Cr, which can lie below it. One near the laser's energy could change the lines' strengths.

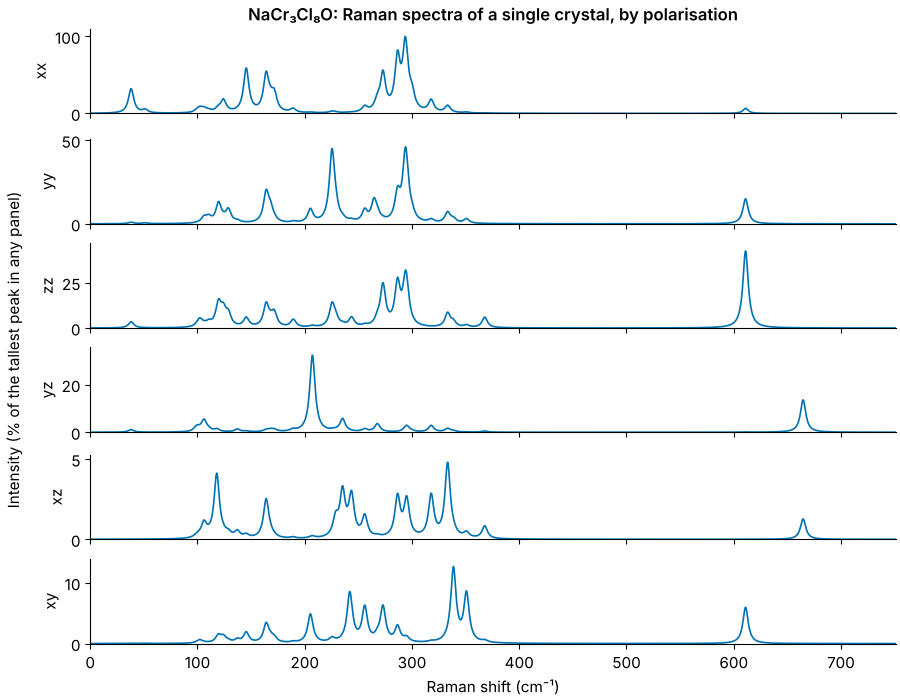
The Raman spectra of a single crystal of polymorph F1 of NaCr3Cl8O at 532 nm and 300 K, with resonance left out. Each panel's two letters are the Cartesian axes along which the incoming and the scattered light are polarised, and each has its own scale. Lines are drawn 6 cm⁻¹ wide.
